# The statistical mechanics of Sr5Ti9Hg3PbO27

The nominal charges in Sr5Ti9Hg3PbO27 are Sr +2, Ti +4, Hg +2, Pb +2 and O -2. This works out the orderings within each of its polymorphs, which polymorph is lowest at each temperature, and whether it would split into other compounds. These energies come from a learned interatomic potential, not from DFT, and are for static structures at zero pressure. Heights are in meV per atom above the lowest state that the search found. A structure is given by its space group, its conventional cell in Å and degrees, and one atom of each site, with its Wyckoff position and fractional coordinates. Wave vectors and meshes refer to the primitive cell that was calculated, which isn't always the one printed. An atom's neighbours are those within 1.2 times the distance of its nearest, with each distance scaled by the two atoms' covalent radii, and any within the sum of those radii.

## Exchanges

The energy in eV to exchange two atoms and relax, from the cheapest to the dearest exchange tried:
In S1, in a cell of 45 atoms: Ti with Sr, 2.54 to 3.79; Ti with Hg, 2.20 to 3.37; Ti with Pb, 3.10 to 5.78; Sr with Hg, 0.03 to 0.15; Sr with Pb, 0.03 to 0.05; Hg with Pb, 0.03 to 0.09.
In S787, in a cell of 45 atoms: Ti with Sr, 2.44 to 4.20; Ti with Hg, 1.98 to 2.60; Ti with Pb, 2.66 to 5.42; Sr with Hg, -0.46 to 0.00; Sr with Pb, -0.05 to -0.01; Hg with Pb, -0.15 to -0.03.
In S833, in a cell of 45 atoms: Ti with Sr, 2.24 to 3.80; Ti with Hg, 0.54 to 3.16; Ti with Pb, 1.79 to 3.52; Sr with Hg, -0.90 to 0.68; Sr with Pb, -0.05 to 0.02; Hg with Pb, -0.83 to 0.26.
In S844, in a cell of 45 atoms: Ti with Sr, 4.55 to 6.27; Ti with Hg, 1.59 to 4.28; Ti with Pb, 1.77 to 6.24; Sr with Hg, -0.17 to 0.13; Sr with Pb, 0.00 to 0.06; Hg with Pb, -0.21 to 0.16.
In S856, in a cell of 45 atoms: Ti with Sr, 2.39 to 3.19; Ti with Hg, 1.05 to 2.77; Ti with Pb, 2.49 to 3.18; Sr with Hg, -0.86 to 0.58; Sr with Pb, -0.09 to 0.02; Hg with Pb, -0.71 to -0.02.
In S844, in a cell of 45 atoms: Ti with Sr, 3.40 to 5.63; Ti with Hg, 1.72 to 4.28; Ti with Pb, 1.77 to 6.27; Sr with Hg, -0.17 to 0.16; Sr with Pb, 0.00 to 0.06; Hg with Pb, -0.21 to 0.16.

## Framework F1

Framework F1 was taken from state S1. In its cell of 45 atoms, Sr, Hg and Pb share sites, which gives 504 arrangements. With the shared sites taken as alike it has space group P1, and 1 symmetry operations map the cell on itself. Symmetry leaves 504 distinct ones, and all were relaxed.

The lowest ordering of F1:
P1; a 5.450, b 9.490, c 11.663, α 66.5, β 90.0, γ 73.5
Sr 0.672 0.162 0.950
Sr 0.004 0.498 0.838
Sr 0.335 0.833 0.730
Sr 0.669 0.166 0.620
Sr 0.343 0.824 0.059
Ti 0.507 0.495 0.673
Ti 0.826 0.824 0.559
Ti 0.184 0.150 0.453
Ti 0.511 0.489 0.342
Ti 0.833 0.823 0.234
Ti 0.181 0.156 0.120
Ti 0.507 0.491 0.008
Ti 0.843 0.826 0.899
Ti 0.171 0.161 0.786
Hg 0.003 0.493 0.507
Hg 0.335 0.821 0.396
Hg 0.679 0.151 0.285
Pb 0.019 0.480 0.177
O 0.948 0.033 0.178
O 0.841 0.347 0.727
O 0.155 0.162 0.946
O 0.338 0.335 0.040
O 0.130 0.638 0.595
O 0.483 0.514 0.825
O 0.659 0.676 0.941
O 0.528 0.030 0.502
O 0.855 0.829 0.715
O 0.984 0.010 0.826
O 0.796 0.298 0.376
O 0.141 0.163 0.607
O 0.357 0.322 0.725
O 0.193 0.704 0.286
O 0.581 0.485 0.500
O 0.605 0.695 0.607
O 0.477 0.989 0.155
O 0.751 0.845 0.383
O 0.069 0.967 0.491
O 0.835 0.349 0.047
O 0.233 0.185 0.272
O 0.262 0.375 0.397
O 0.165 0.675 0.937
O 0.461 0.511 0.164
O 0.709 0.649 0.269
O 0.493 0.999 0.830
O 0.853 0.846 0.054
Sr has 10 to 12 O at 2.48–3.03 Å (uncounted ones from 3.00); Ti has 6 O at 1.82–2.13 Å; Hg has 4 or 5 O at 2.25–2.67 Å (uncounted ones from 2.74); Pb has 9 O at 2.47–2.96 Å (uncounted ones from 2.97).
Volume 11.69 Å³/atom. Energy 0.0 meV/atom.

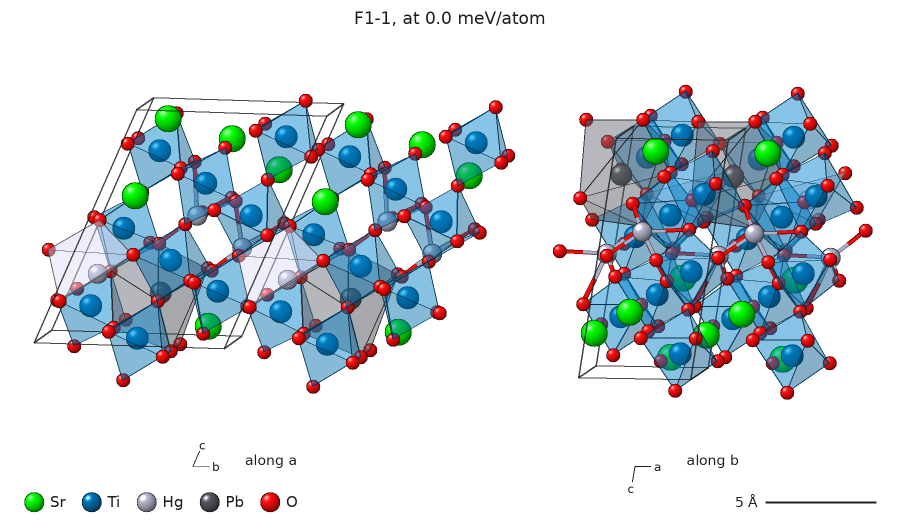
F1-1, at 0.0 meV/atom, seen along a (left) and along b (right), with its conventional cell outlined. Polyhedra are drawn round Ti, Hg and Pb where four to nine neighbours enclose it, and the bonds of Sr are left out.

The special quasirandom structure of F1, relaxed:
P1; a 5.460, b 9.474, c 11.672, α 113.7, β 90.0, γ 106.3
Sr 0.174 0.842 0.948
Sr 0.841 0.171 0.730
Sr 0.171 0.836 0.613
Sr 0.834 0.170 0.394
Sr 0.833 0.175 0.055
Ti 0.006 0.504 0.672
Ti 0.350 0.173 0.563
Ti 0.679 0.841 0.450
Ti 0.016 0.507 0.340
Ti 0.337 0.186 0.230
Ti 0.666 0.843 0.121
Ti 0.017 0.512 0.013
Ti 0.339 0.176 0.898
Ti 0.674 0.840 0.781
Hg 0.506 0.501 0.509
Hg 0.173 0.842 0.283
Hg 0.518 0.520 0.178
Pb 0.526 0.515 0.846
O 0.024 0.967 0.183
O 0.777 0.643 0.705
O 0.691 0.829 0.947
O 0.313 0.681 0.044
O 0.191 0.349 0.607
O 0.973 0.503 0.833
O 0.663 0.323 0.949
O 0.445 0.974 0.485
O 0.322 0.154 0.716
O 0.000 0.984 0.825
O 0.908 0.699 0.382
O 0.676 0.848 0.613
O 0.298 0.680 0.724
O 0.096 0.298 0.268
O 0.936 0.487 0.490
O 0.682 0.304 0.609
O 0.552 0.022 0.168
O 0.373 0.193 0.392
O 0.968 0.019 0.499
O 0.786 0.639 0.063
O 0.592 0.814 0.274
O 0.365 0.626 0.408
O 0.152 0.325 0.933
O 0.077 0.503 0.168
O 0.639 0.362 0.253
O 0.507 0.000 0.838
O 0.290 0.146 0.049
Sr has 10 to 12 O at 2.47–2.98 Å (uncounted ones from 2.97); Ti has 6 O at 1.82–2.15 Å; Hg has 4 or 5 O at 2.24–2.68 Å; Pb has 8 O at 2.48–2.91 Å (uncounted ones from 2.98).
Volume 11.69 Å³/atom. Energy +1.8 meV/atom.

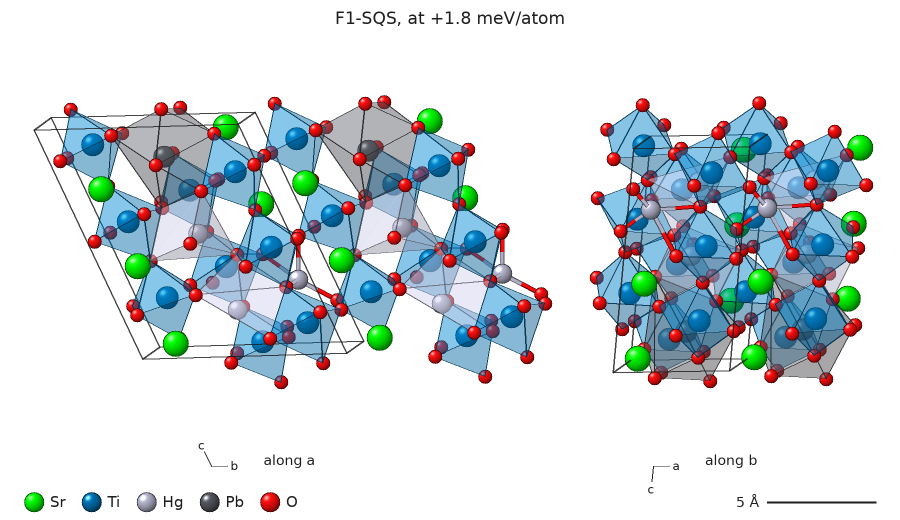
F1-SQS, at +1.8 meV/atom, seen along a (left) and along b (right), with its conventional cell outlined. Polyhedra are drawn round Ti, Hg and Pb where four to nine neighbours enclose it, and the bonds of Sr are left out.

## Framework F2

Framework F2 was taken from state S787. In its cell of 45 atoms, Sr, Hg and Pb share sites, which gives 504 arrangements. With the shared sites taken as alike it has space group Pm-3m, and 18 symmetry operations map the cell on itself. Symmetry leaves 28 distinct ones, and all were relaxed.

The lowest ordering of F2:
P1; a 6.709, b 8.724, c 9.544, α 100.8, β 90.6, γ 105.6
Sr 0.173 0.767 0.588
Sr 0.707 0.439 0.354
Sr 0.389 0.432 0.684
Sr 0.942 0.099 0.461
Sr 0.047 0.431 0.014
Ti 0.759 0.102 0.130
Ti 0.330 0.767 0.912
Ti 0.885 0.432 0.679
Ti 0.443 0.098 0.459
Ti 0.015 0.767 0.244
Ti 0.545 0.432 0.017
Ti 0.110 0.108 0.796
Ti 0.665 0.774 0.574
Ti 0.216 0.444 0.354
Hg 0.610 0.101 0.786
Hg 0.261 0.104 0.132
Hg 0.512 0.759 0.234
Pb 0.824 0.782 0.913
O 0.563 0.891 0.046
O 0.592 0.239 0.108
O 0.867 0.097 0.945
O 0.100 0.593 0.808
O 0.215 0.927 0.876
O 0.499 0.767 0.756
O 0.662 0.270 0.563
O 0.775 0.595 0.628
O 0.052 0.422 0.528
O 0.198 0.923 0.388
O 0.322 0.254 0.399
O 0.610 0.062 0.310
O 0.780 0.584 0.125
O 0.953 0.954 0.173
O 0.187 0.739 0.099
O 0.285 0.256 0.943
O 0.434 0.570 0.946
O 0.696 0.386 0.854
O 0.909 0.919 0.675
O 0.003 0.260 0.736
O 0.297 0.114 0.655
O 0.427 0.593 0.484
O 0.552 0.943 0.554
O 0.780 0.770 0.390
O 0.972 0.274 0.237
O 0.076 0.600 0.330
O 0.379 0.469 0.200
Sr has 10 to 12 O at 2.51–2.96 Å; Ti has 6 O at 1.80–2.17 Å; Hg has 5 O at 2.21–2.72 Å (uncounted ones from 2.75); Pb has 10 O at 2.46–2.86 Å.
Volume 11.72 Å³/atom. Energy +6.2 meV/atom.

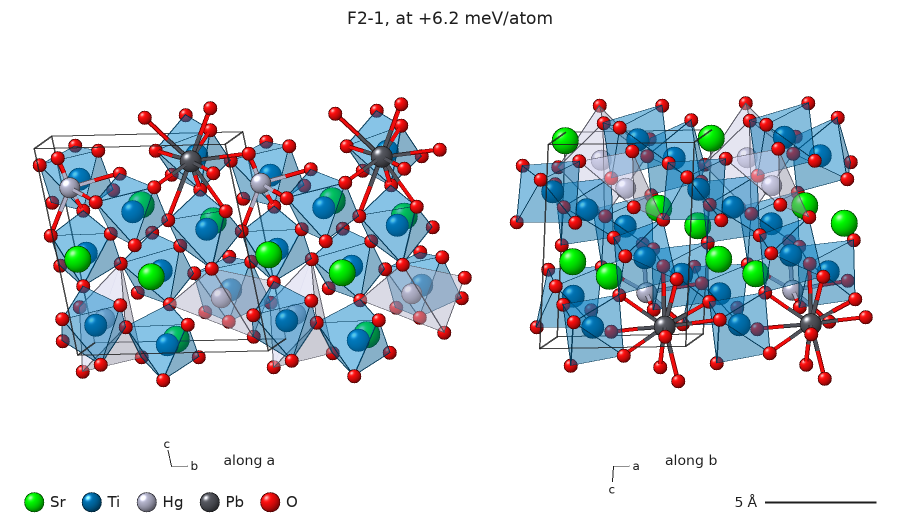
F2-1, at +6.2 meV/atom, seen along a (left) and along b (right), with its conventional cell outlined. Polyhedra are drawn round Ti and Hg where four to nine neighbours enclose it, and the bonds of Sr are left out.

The special quasirandom structure of F2, relaxed:
P1; a 6.722, b 8.773, c 9.500, α 78.8, β 89.3, γ 73.9
Sr 0.405 0.097 0.199
Sr 0.846 0.765 0.417
Sr 0.612 0.433 0.319
Sr 0.054 0.096 0.535
Sr 0.958 0.431 0.980
Ti 0.234 0.101 0.867
Ti 0.678 0.765 0.090
Ti 0.120 0.430 0.319
Ti 0.552 0.094 0.541
Ti 0.997 0.773 0.761
Ti 0.453 0.444 0.982
Ti 0.899 0.105 0.203
Ti 0.352 0.769 0.433
Ti 0.802 0.441 0.646
Hg 0.309 0.448 0.650
Hg 0.735 0.118 0.866
Hg 0.500 0.763 0.763
Pb 0.182 0.782 0.092
O 0.443 0.915 0.972
O 0.353 0.266 0.884
O 0.095 0.099 0.040
O 0.905 0.595 0.198
O 0.783 0.924 0.135
O 0.501 0.760 0.247
O 0.330 0.246 0.424
O 0.228 0.579 0.387
O 0.934 0.405 0.469
O 0.796 0.921 0.620
O 0.631 0.259 0.614
O 0.382 0.041 0.694
O 0.221 0.602 0.881
O 0.056 0.942 0.828
O 0.810 0.736 0.902
O 0.684 0.247 0.056
O 0.573 0.571 0.056
O 0.298 0.404 0.147
O 0.108 0.924 0.316
O 0.997 0.265 0.245
O 0.719 0.114 0.357
O 0.583 0.597 0.519
O 0.466 0.929 0.452
O 0.207 0.776 0.604
O 0.994 0.256 0.756
O 0.959 0.578 0.675
O 0.620 0.484 0.801
Sr has 11 or 12 O at 2.53–2.99 Å (uncounted ones from 3.05); Ti has 5 or 6 O at 1.80–2.22 Å (uncounted ones from 2.28); Hg has 5 to 8 O at 2.28–2.77 Å (uncounted ones from 2.75); Pb has 10 O at 2.51–2.98 Å.
Volume 11.72 Å³/atom. Energy +11.4 meV/atom.

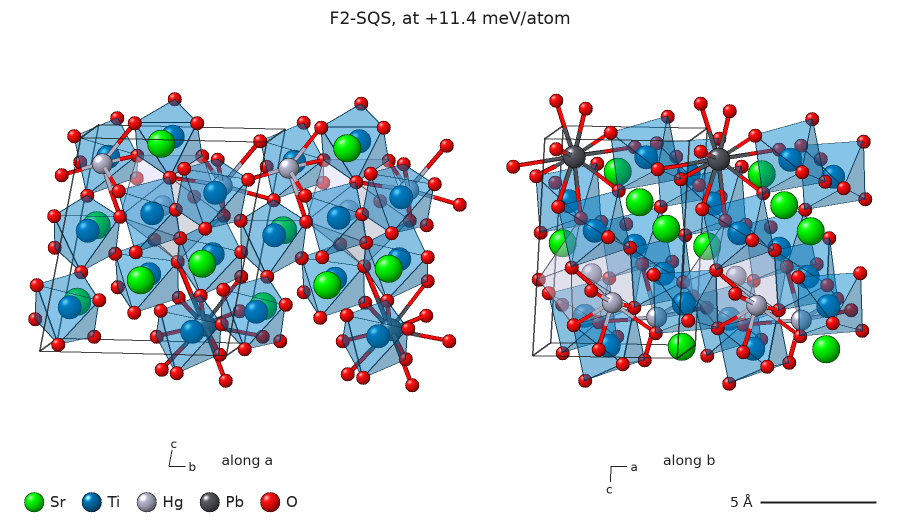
F2-SQS, at +11.4 meV/atom, seen along a (left) and along b (right), with its conventional cell outlined. Polyhedra are drawn round Ti and Hg where four to nine neighbours enclose it, and the bonds of Sr are left out.

## Framework F3

Framework F3 was taken from state S856. In its cell of 45 atoms, Sr, Hg and Pb share sites, which gives 504 arrangements. With the shared sites taken as alike it has space group P-1, and 2 symmetry operations map the cell on itself. Symmetry leaves 252 distinct ones, and all were relaxed.

The lowest ordering of F3:
P1; a 5.481, b 8.636, c 11.730, α 90.9, β 90.0, γ 108.5
Sr 0.200 0.598 0.670
Sr 0.643 0.481 0.446
Sr 0.875 0.932 0.340
Sr 0.967 0.148 0.784
Sr 0.423 0.036 0.562
Ti 0.029 0.260 0.508
Ti 0.489 0.146 0.285
Ti 0.932 0.036 0.065
Ti 0.702 0.580 0.173
Ti 0.146 0.474 0.949
Ti 0.577 0.368 0.725
Ti 0.353 0.928 0.845
Ti 0.814 0.816 0.620
Ti 0.252 0.702 0.394
Hg 0.097 0.370 0.226
Hg 0.315 0.812 0.118
Hg 0.541 0.258 0.003
Pb 0.749 0.689 0.899
O 0.864 0.440 0.843
O 0.298 0.717 0.892
O 0.094 0.975 0.932
O 0.344 0.315 0.596
O 0.710 0.595 0.659
O 0.103 0.870 0.719
O 0.730 0.199 0.407
O 0.133 0.483 0.448
O 0.058 0.771 0.499
O 0.547 0.756 0.489
O 0.937 0.039 0.555
O 0.846 0.319 0.625
O 0.932 0.664 0.288
O 0.396 0.918 0.322
O 0.247 0.196 0.375
O 0.486 0.496 0.031
O 0.744 0.820 0.111
O 0.810 0.135 0.191
O 0.241 0.058 0.150
O 0.615 0.369 0.224
O 0.398 0.600 0.258
O 0.617 0.032 0.959
O 0.045 0.266 0.997
O 0.001 0.579 0.067
O 0.602 0.882 0.721
O 0.469 0.153 0.772
O 0.343 0.431 0.815
Sr has 11 or 12 O at 2.50–2.98 Å (uncounted ones from 3.06); Ti has 6 O at 1.81–2.15 Å; Hg has 2 or 5 O at 2.17–2.63 Å (uncounted ones from 2.62); Pb has 7 O at 2.41–2.77 Å.
Volume 11.70 Å³/atom. Energy +0.3 meV/atom.

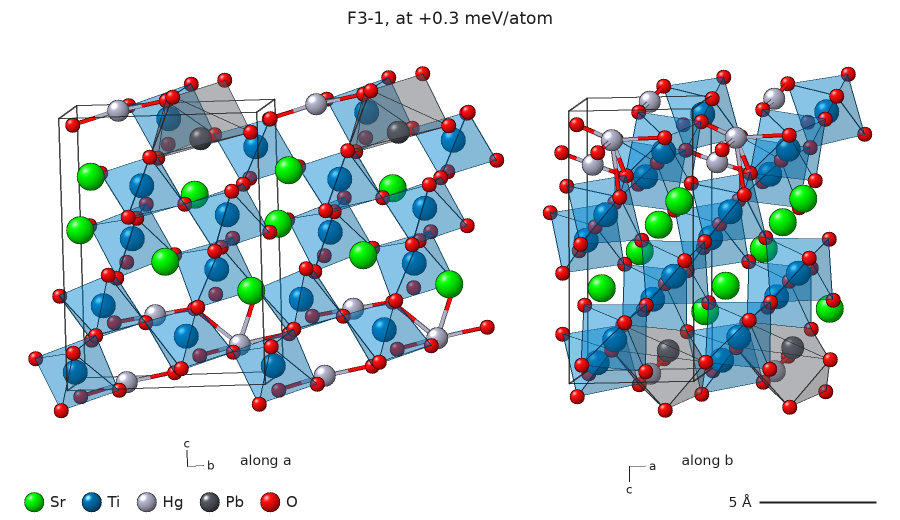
F3-1, at +0.3 meV/atom, seen along a (left) and along b (right), with its conventional cell outlined. Polyhedra are drawn round Ti and Pb, and the bonds of Sr are left out.

The special quasirandom structure of F3, relaxed:
P1; a 5.467, b 8.661, c 11.685, α 90.2, β 90.5, γ 108.0
Sr 0.611 0.410 0.337
Sr 0.162 0.520 0.559
Sr 0.716 0.620 0.782
Sr 0.936 0.078 0.665
Sr 0.269 0.729 0.001
Ti 0.782 0.744 0.503
Ti 0.323 0.850 0.725
Ti 0.869 0.956 0.945
Ti 0.102 0.401 0.839
Ti 0.653 0.507 0.062
Ti 0.220 0.627 0.283
Ti 0.450 0.058 0.172
Ti 0.002 0.180 0.396
Ti 0.542 0.296 0.617
Hg 0.056 0.285 0.119
Hg 0.845 0.850 0.222
Hg 0.387 0.965 0.449
Pb 0.476 0.174 0.896
O 0.365 0.533 0.150
O 0.624 0.303 0.123
O 0.160 0.057 0.067
O 0.028 0.686 0.402
O 0.084 0.398 0.323
O 0.313 0.120 0.305
O 0.502 0.812 0.578
O 0.660 0.527 0.552
O 0.266 0.262 0.502
O 0.759 0.232 0.487
O 0.918 0.967 0.451
O 0.513 0.674 0.369
O 0.337 0.362 0.718
O 0.431 0.081 0.666
O 0.004 0.799 0.631
O 0.905 0.477 0.946
O 0.998 0.186 0.878
O 0.644 0.902 0.811
O 0.150 0.915 0.848
O 0.236 0.636 0.772
O 0.844 0.362 0.713
O 0.622 0.010 0.030
O 0.772 0.745 0.995
O 0.403 0.463 0.937
O 0.792 0.083 0.252
O 0.339 0.840 0.203
O 0.891 0.617 0.182
Sr has 10 to 12 O at 2.53–3.00 Å (uncounted ones from 3.09); Ti has 6 O at 1.82–2.21 Å; Hg has 2 or 5 O at 2.15–2.65 Å (uncounted ones from 2.63); Pb has 9 O at 2.41–2.89 Å (uncounted ones from 2.95).
Volume 11.70 Å³/atom. Energy +3.5 meV/atom.

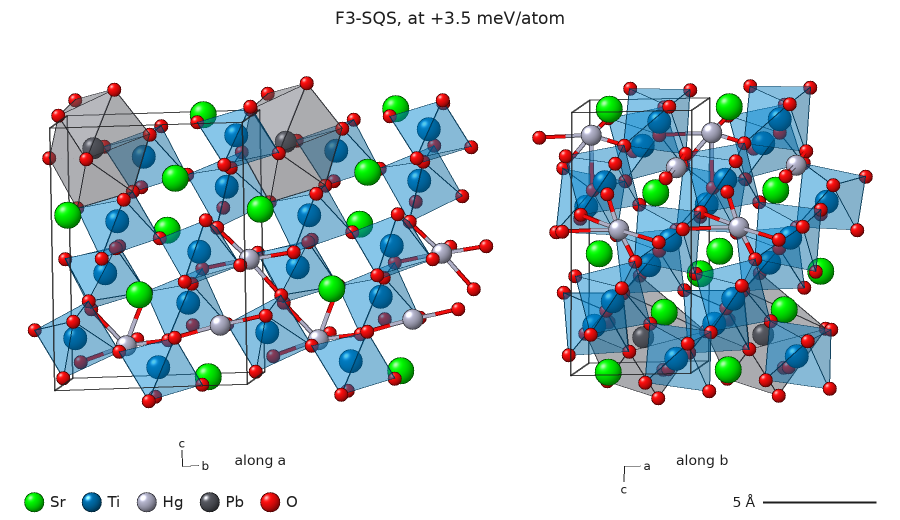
F3-SQS, at +3.5 meV/atom, seen along a (left) and along b (right), with its conventional cell outlined. Polyhedra are drawn round Ti and Pb, and the bonds of Sr are left out.

## Competing phases

310 phases of these elements were relaxed in the same potential. They are known or predicted structures, some with an element swapped. The lowest mixture of them with the composition Sr5Ti9Hg3PbO27, by shares of the atoms, with formation energies in eV per atom:
0.2444 of Ti3PbO7 (P21/m), -2.8721
0.5556 of SrTiO3 (R3c), -3.4364
0.0667 of TiO2 (Pbcn), -3.2259
0.1333 of HgO (Pnma), -0.4289
The mixture's formation energy is -2.8834 and that of the lowest state of Sr5Ti9Hg3PbO27 is -2.8500 eV per atom, so the crystal lies 33.4 meV/atom above the mixture at 0 K, without zero-point energy. At 0 K in this potential, Sr5Ti9Hg3PbO27 is unstable against decomposition into Ti3PbO7, SrTiO3, TiO2 and HgO. A competing phase that the list lacks would raise that height.

Other phases, with the space group that each started in, its formation energy in eV per atom and its height in meV per atom above that mixture's plane, which isn't unique, as the mixture has fewer phases than elements:
PbO2 (Pbcn) -0.898, 0
SrTiO3 (Imma) -3.436, 0
SrTiO3 (Pm-3m) -3.436, 0
SrTiO3 (P4mm) -3.436, 0
TiO2 (Pbca) -3.225, +1
PbO2 (P42/mnm) -0.896, +2
TiO2 (I41/amd) -3.223, +2
HgO (P3221) -0.426, +2
HgO (P3121) -0.426, +2
TiO2 (C2/m) -3.218, +8
SrTi2O5 (C2) -3.346, +12
HgPbO3 (R-3) -0.695, +15
TiPbO3 (P4mm) -2.432, +16
SrTi4Pb3O12 (Amm2) -2.679, +16
SrTi2O5 (Pmmn) -3.338, +20
Hg2PbO4 (Pbam) -0.609, +21
TiHgO3 (R-3) -2.079, +28
TiPbO3 (I4/m) -2.417, +30
Hg2PbO4 (C2/m) -0.599, +30
TiHgO3 (R-3c) -2.072, +35
Sr2Pb7O16 (R-3) -1.315, +39
SrTi4O9 (Pmmn) -3.261, +40
TiPbO3 (Pm-3m) -2.406, +42
Ti3Pb2O8 (C2/m) -2.583, +44
Pb2O3 (P21/c) -1.002, +48
Ti2PbO5 (Pmmn) -2.691, +49
Sr2Ti3O8 (C2/m) -3.334, +54
Hg2Pb3O8 (C2/m) -0.696, +57
Sr2Ti7O16 (R-3) -3.244, +66
Pb3O4 (P42/mbc) -1.050, +66
Pb3O4 (Pbam) -1.050, +66
Sr4Ti3O10 (I4/mmm) -3.405, +69
Pb2O3 (P21/m) -0.981, +70
TiHgO3 (P-1) -2.034, +73
TiPb2O4 (P42/mbc) -2.035, +79
Sr2Pb3O8 (C2/m) -1.692, +84
Pb3O5 (Cmce) -0.904, +89
HgPbO2 (C2/c) -0.760, +94
Pb3O4 (Pbam) -1.021, +96
Sr3Ti2O7 (I4/mmm) -3.391, +98
SrPbO3 (Pnma) -1.925, +115
Sr10Ti10O29 (Pmmm) -3.387, +117
SrPbO3 (Imma) -1.906, +134
O2 (C2/m) 0.000, +134
O2 (P41212) 0.003, +137
TiPb3O5 (P21) -1.787, +141
Ti9O17 (P-1) -3.200, +145
Ti8Pb8O23 (Pm) -2.362, +145
SrPbO3 (I4/mcm) -1.892, +147
Pb5O6 (P21/c) -1.023, +153
Sr16Ti12O39 (P1) -3.369, +154
TiPb15O17 (Pmm2) -1.298, +159
Ti8O15 (P-1) -3.197, +164
Sr2TiO4 (I4/mmm) -3.353, +174
PbO (Pbcm) -1.102, +178
PbO (P4/nmm) -1.102, +178
PbO (Pca21) -1.099, +181
PbO (Pbcm) -1.098, +182
Sr2Ti6O13 (C2/m) -3.286, +187
Ti7O13 (P-1) -3.193, +187
SrHgO2 (R-3m) -1.887, +203
TiPb9O11 (P4) -1.353, +204
Ti6O11 (P-1) -3.187, +221
Sr12Ti8O27 (P-1) -3.339, +222
Sr3Pb2O7 (Cmcm) -2.102, +223
Sr2TiO4 (P21/c) -3.300, +227
Ti6O11 (C2/m) -3.169, +238
Sr2PbO4 (Pbam) -2.286, +242
Ti5O9 (P-1) -3.177, +270
Sr2PbO4 (P42/ncm) -2.246, +283
Sr2PbO4 (Pccn) -2.246, +283
Sr2PbO4 (Cmce) -2.240, +288
Sr16Ti8O31 (P-1) -3.299, +289
Sr4Ti4O11 (P4/mmm) -3.288, +322
SrTi11O20 (P-1) -3.204, +345
Ti4O7 (P-1) -3.162, +345
HgPb3O3 (R-3) -0.850, +350
Sr3TiO5 (I4/mcm) -3.206, +370
SrO2 (C2/c) -2.175, +371
SrO2 (I4/mmm) -2.169, +377
SrO2 (C2/c) -2.169, +378
SrO2 (Pnma) -2.159, +387
HgPbO (P4/nmm) -0.691, +404
Ti4O7 (P-1) -3.086, +422
Sr4PbO6 (R-3c) -2.534, +440
SrPbO2 (P21/m) -2.051, +465
Ti13O22 (Cmce) -3.114, +466
Ti3O5 (C2/m) -3.138, +474
Ti3O5 (C2/c) -3.135, +478
Ti3O5 (C2/m) -3.123, +490
Ti3O5 (Cmcm) -3.113, +499
Sr6PbO8 (Fm-3m) -2.676, +506
Sr5Ti5O13 (P-1) -3.187, +537
Ti11O18 (P1) -3.108, +544
Ti8O13 (R-3) -3.089, +578
Sr2PbO3 (Immm) -2.345, +583
Ti5O8 (P1) -3.105, +597
Sr3PbO4 (I4/mmm) -2.530, +604
Sr4PbO5 (I4) -2.644, +614
Sr2Ti13O22 (C2221) -3.165, +619
Ti19O30 (P1) -3.100, +631
Sr5PbO6 (C2/m) -2.699, +642
Sr2Ti2O5 (P4/mmm) -3.151, +653
Sr3Ti2O6 (I4/mmm) -3.141, +653
Sr2Ti2O5 (Imma) -3.138, +666
Sr2Ti2O5 (Cmmm) -3.127, +676
SrO (Fm-3m) -3.050, +702
Hg (P-1) 0.000, +724
Hg (I4/mmm) 0.004, +729
Hg (P6/mmm) 0.006, +730
Hg (R-3m) 0.011, +735
Ti2O3 (Pnma) -3.106, +738
SrO (Cmcm) -3.009, +743
Ti2O3 (R-3c) -3.094, +751
Ti2O3 (Immm) -3.080, +765
Ti2O3 (P21/m) -3.035, +810
Hg15Pb (P-6m2) 0.012, +843
Hg11Pb (P6/mmm) 0.015, +881
Hg8Pb (I4/mmm) 0.009, +922
Hg17Pb2 (R-3m) 0.029, +932
Hg7Pb (Fm-3m) 0.011, +948
SrHg15 (Cm) -0.132, +1008
Hg5Pb (Pmmn) 0.005, +1013
Hg6Pb (P4/mmm) 0.072, +1039
Hg13Pb3 (Amm2) 0.008, +1051
Hg4Pb (Immm) 0.005, +1070
SrHg11 (Pm-3m) -0.203, +1075
SrHg11 (Cmmm) -0.185, +1093
Hg7Pb2 (P-31m) 0.011, +1113
SrHg11 (I41/amd) -0.160, +1118
Hg3Pb (R-3m) 0.005, +1155
Ti3O4 (I4/mmm) -2.954, +1155
Hg3Pb (P63/mmc) 0.025, +1174
Hg8Pb3 (P-1) 0.006, +1194
SrHg8 (Pnma) -0.256, +1207
Sr2Hg17 (R-3m) -0.216, +1208
SrHg8 (I4/mmm) -0.242, +1221
Hg5Pb2 (R-3m) 0.021, +1232
Ti10O13 (C2/m) -2.934, +1233
Hg7Pb3 (P-1) 0.017, +1251
SrHg7 (I4/mmm) -0.266, +1289
Hg2Pb (Cm) 0.013, +1305
SrHg6 (Pnma) -0.324, +1349
Hg5Pb3 (P4/mmm) 0.004, +1366
Ti4O5 (I4/m) -2.890, +1367
Sr2Hg13 (R-3m) -0.206, +1404
Hg3Pb2 (R-3m) 0.002, +1407
Hg7Pb5 (Pmm2) 0.009, +1442
SrHg5 (C2/m) -0.364, +1468
Hg5Pb4 (I4/mmm) 0.019, +1500
Hg6Pb5 (P-1) 0.004, +1502
SrHg5 (Pnma) -0.294, +1538
Sr7Hg31 (P-6m2) -0.389, +1560
Ti6O7 (C2/m) -2.832, +1583
HgPb (P-3m1) 0.012, +1587
Sr3Hg13 (Amm2) -0.367, +1603
SrHg4 (P21/c) -0.422, +1631
Hg5Pb6 (P-1) 0.010, +1663
Hg4Pb5 (I4/mmm) 0.013, +1682
Sr14Hg51 (P-6) -0.460, +1696
Hg3Pb4 (Cm) 0.010, +1706
Sr3Hg11 (Immm) -0.440, +1708
SrHg5Pb2 (I4/mmm) -0.254, +1726
SrHg4Pb (P6/mmm) -0.359, +1756
Hg3Pb5 (P4/mmm) 0.008, +1796
HgPb2 (Immm) 0.006, +1864
SrHg3 (P63/mmc) -0.493, +1892
SrHg3 (Cmcm) -0.493, +1893
SrHg3 (Pmmn) -0.485, +1901
SrHg3 (P4/mbm) -0.445, +1941
Hg2Pb5 (I4/mmm) 0.002, +1942
Hg3Pb8 (C2/m) 0.005, +1967
HgPb3 (P4/mmm) 0.002, +2002
HgPb3 (Pm-3m) 0.010, +2011
Sr3Hg8 (C2/m) -0.496, +2041
TiO (P-62m) -2.731, +2041
Hg2Pb7 (P-31m) 0.009, +2057
TiO (C2/m) -2.688, +2084
HgPb4 (R-3m) 0.005, +2090
Sr2Hg5 (C2/m) -0.520, +2103
TiO (P-6m2) -2.659, +2113
Hg3Pb13 (Amm2) 0.015, +2122
HgPb5 (Cmmm) 0.006, +2148
Hg2Pb13 (P-1) 0.003, +2202
HgPb6 (R-3) 0.022, +2205
HgPb7 (Fm-3m) 0.007, +2220
HgPb8 (I4/mmm) 0.002, +2239
HgPb15 (Cmmm) 0.003, +2322
SrHg2Pb (Fm-3m) -0.468, +2343
SrHg2 (Imma) -0.596, +2344
SrHg2 (P6/mmm) -0.592, +2347
SrHg2 (I4/mmm) -0.533, +2407
SrHg2Pb2 (C2/m) -0.324, +2411
Pb (Fm-3m) 0.000, +2426
Pb (P63/mmc) 0.005, +2431
Pb (P63/mmc) 0.009, +2435
Sr3Hg5 (Fdd2) -0.530, +2687
Sr2Hg3 (Cmcm) -0.574, +2808
SrPb8 (I4/mmm) -0.132, +2843
SrPb7 (Fm-3m) -0.189, +2855
SrHgPb (P63mc) -0.583, +2924
SrHgPb (C2/m) -0.554, +2953
SrHgPb (P63/mmc) -0.533, +2974
SrPb5 (P6/mmm) -0.233, +3017
SrPb4 (Cmcm) -0.306, +3109
Sr3HgO (Pm-3m) -1.409, +3185
SrPb3 (P4mm) -0.415, +3247
SrPb3 (Pm-3m) -0.413, +3250
SrPb3 (R-3m) -0.407, +3255
Sr3PbO (Pm-3m) -1.653, +3282
SrHg (Pm-3m) -0.603, +3445
SrHg (Pnma) -0.573, +3475
Ti3O2 (R-3c) -2.191, +3508
SrPb2 (Pnma) -0.476, +3598
SrPb2 (P-3m1) -0.443, +3631
Sr3Pb5 (Cmcm) -0.550, +3731
Sr2HgPb (Fm-3m) -0.693, +3780
Sr6Hg5 (Immm) -0.528, +3822
Sr2Pb3 (P4/mbm) -0.564, +3840
Sr4HgO (P21/m) -1.131, +3926
Sr3Pb4 (Cmcm) -0.567, +3978
Sr9Pb3O2 (P-3m1) -1.270, +4007
Sr4Hg3 (R-3m) -0.486, +4036
Sr6Hg2O (P21/c) -0.900, +4190
Sr3Hg2 (P4/mbm) -0.492, +4220
SrPb (Cmcm) -0.670, +4228
SrPb (Pnma) -0.650, +4249
Ti2O (P-3m1) -1.935, +4383
Ti2O (Pnnm) -1.930, +4388
Ti2O (Pbcn) -1.924, +4394
Sr6Pb2O (P21/c) -1.070, +4398
Sr5Hg3 (P4/mmm) -0.462, +4416
Sr5Hg3 (I4/mcm) -0.454, +4424
Ti2O (P312) -1.894, +4424
Sr5Hg3 (P63/mcm) -0.435, +4443
Sr5Pb4 (Pnma) -0.663, +4510
TiPb2 (I4/mcm) -0.054, +4700
Sr2Hg (I4/mmm) -0.415, +4740
Sr2Hg (Pnma) -0.401, +4754
Sr3Pb2 (P4/mbm) -0.616, +4776
Sr5Pb3 (I4/mcm) -0.660, +4856
TiHg (P4/mmm) -0.197, +4870
Sr5Pb3 (P63/mcm) -0.629, +4888
TiHg (Pm-3m) -0.164, +4903
TiHg (P4/nmm) -0.150, +4917
Sr7Hg3 (P63mc) -0.367, +5010
Sr2Pb (Pnma) -0.657, +5066
Sr2Pb (Fm-3m) -0.623, +5100
Ti5O2 (C2/c) -1.660, +5100
Sr5Hg2 (C2/c) -0.357, +5115
Ti2Pb3 (Cmce) -0.104, +5116
Sr3Hg (Pnma) -0.311, +5398
Sr5Pb2 (C2/c) -0.516, +5442
Ti3O (P-31c) -1.492, +5599
Ti3O (P312) -1.488, +5603
Ti3O (R32) -1.476, +5615
Ti3O (R-3c) -1.473, +5618
Ti5Hg3 (P4/mmm) -0.198, +5955
Sr5Hg (P4/mmm) -0.195, +6068
Ti6Pb2O (P-3m1) -0.759, +6068
Ti6Pb5 (P63/mmc) -0.150, +6086
Ti6Pb5 (Immm) -0.138, +6098
Ti6Pb5 (Ibam) -0.094, +6141
Ti24Pb19 (P2/m) -0.140, +6184
Ti2Hg (I4/mmm) -0.188, +6327
Ti4O (R-3) -1.191, +6364
Ti5Pb3 (P63/mcm) -0.124, +6667
Ti5O (C2/c) -0.995, +6869
Ti2Pb (Pnma) -0.149, +6933
Ti2Pb (I4/mmm) -0.141, +6941
Ti2Pb (P63/mmc) -0.112, +6970
Ti3Hg (Pm-3n) -0.183, +7056
Ti3Hg (I4/mmm) -0.136, +7103
Ti3Hg (Pm-3m) -0.132, +7106
Ti6O (P-31c) -0.873, +7212
Ti6O (P-31m) -0.865, +7220
Ti5Pb2 (C2/m) -0.122, +7293
Sr (Fm-3m) 0.000, +7371
Sr (P63/mmc) 0.002, +7373
Sr (P63/mmc) 0.004, +7375
Sr (Im-3m) 0.014, +7385
Ti3Pb (Cmcm) -0.136, +7528
Ti3Pb (Cmcm) -0.128, +7537
Ti3Pb (P63/mmc) -0.127, +7537
Ti3Pb (I4/mmm) -0.116, +7548
Ti5Hg (Cmmm) -0.092, +7870
Ti4Pb (I4/m) -0.105, +7908
Ti13Pb3 (Pmm2) -0.079, +8022
Ti5Pb (Cmmm) -0.083, +8163
Ti8Pb (I4/mmm) -0.043, +8591
Ti (P63/mmc) 0.000, +9410
Ti (P6/mmm) 0.010, +9420
Ti (Fm-3m) 0.069, +9479

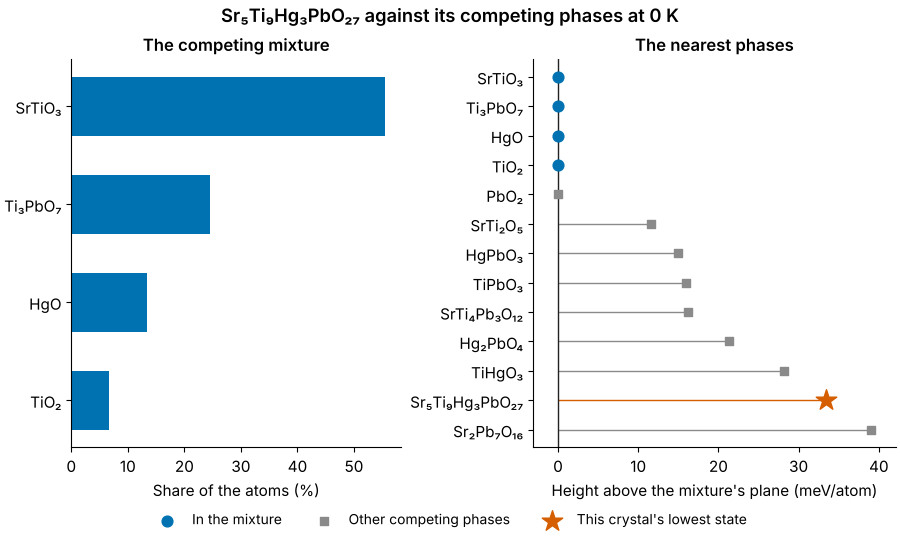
At 0 K the lowest state of Sr5Ti9Hg3PbO27 lies 33.4 meV/atom above the lowest mixture of the competing phases that were tried, which by shares of the atoms is 56% SrTiO3, 24% Ti3PbO7, 13% HgO and 6.7% TiO2. On the right, the lowest form of each nearby phase is set against a plane through the mixture's energies. With fewer phases than elements that plane isn't unique, so the other phases' heights depend on its choice.

## The polymorphs against temperature

A polymorph is one ordered structure, or one framework with all its orderings, and states of nearly the same structure count as one. Its free energy is its static energy, with the free energy of its own orderings if it has any, plus harmonic vibrations, which for a framework are interpolated between those of up to three orderings. The symmetry copies of a framework's lowest ordering don't count as entropy in it, though some may remain where its symmetry wasn't found. Polymorphs don't mix: at each temperature the crystal takes the one of lowest free energy. The harmonic estimate flatters floppy frameworks, above all when hot, and knows nothing of melting. Orderings are worked out for only a few frameworks at most, so any other polymorph has no entropy of mixing, and its free energy is an upper bound.

The polymorphs in order of free energy at 300 K, with the space group (at a tolerance of its own, so it can differ from the other tables') and the volume in Å³/atom of the lowest state, and the energy in meV per atom above the products: static, and then the free energy at 100, 300, 600 and 900 K:
F1, P1, 11.69: +33.4; +31.7, +30.6, +27.6, +49.4 (orderings of one framework)
F3, P1, 11.70: +33.7; +32.2, +31.2, +27.9, +49.5 (orderings of one framework)
F2, P1, 11.72: +39.6; +38.0, +36.8, +33.8, +54.2 (orderings of one framework)
S795, P1, 11.73: +51.0; +49.3, +49.0, +48.2, +72.1 (vibrations borrowed from the most alike state)
S822, P1, 11.78: +52.5; +51.2, +51.3, +51.2, +75.9 (vibrations borrowed from the most alike state)
S843, P1, 11.87: +54.7; +53.0, +52.9, +52.4, +76.6 (vibrations borrowed from the most alike state)
S862, P1, 11.83: +58.1; +57.0, +57.3, +57.5, +82.5 (vibrations borrowed from the most alike state)
S867, P1, 11.94: +59.8; +58.6, +58.9, +59.0, +84.0 (vibrations borrowed from the most alike state)
S869, P1, 12.16: +66.0; +64.4, +64.4, +63.9, +88.3 (vibrations borrowed from the most alike state)
S870, P1, 12.11: +68.6; +67.3, +67.3, +67.0, +91.6 (vibrations borrowed from the most alike state)
S871, P1, 11.97: +69.7; +68.4, +68.7, +68.8, +93.8 (vibrations borrowed from the most alike state)
S875, P1, 12.13: +71.1; +69.5, +69.5, +69.0, +93.4 (vibrations borrowed from the most alike state)
S873, P1, 11.87: +70.5; +69.5, +69.8, +70.0, +95.0 (vibrations borrowed from the most alike state)

Would Sr5Ti9Hg3PbO27 split into other compounds? At each temperature in K, its lowest polymorph, that polymorph's free energy in meV per atom above the products', so that it splits where this is positive, and the reaction:
0 (static): S1, +33.4; Sr5Ti9Hg3PbO27 → Ti3PbO7 + 5 SrTiO3 + TiO2 + 3 HgO
100: F1, +31.7; Sr5Ti9Hg3PbO27 → Ti3PbO7 + 5 SrTiO3 + TiO2 + 3 HgO
200: F1, +31.3; Sr5Ti9Hg3PbO27 → Ti3PbO7 + 5 SrTiO3 + TiO2 + 3 HgO
300: F1, +30.6; Sr5Ti9Hg3PbO27 → Ti3PbO7 + 5 SrTiO3 + 3 HgO + TiO2
450: F1, +29.2; Sr5Ti9Hg3PbO27 → Ti3PbO7 + 5 SrTiO3 + 3 HgO + TiO2
600: F1, +27.6; Sr5Ti9Hg3PbO27 → Ti3PbO7 + 5 SrTiO3 + 3 HgO + TiO2
750: F3, +30.6; 2 Sr5Ti9Hg3PbO27 → 2 Ti3PbO7 + 10 SrTiO3 + 2 TiO2 + 3 O2 (gas) + 6 Hg (gas)
900: F1, +49.4; 2 Sr5Ti9Hg3PbO27 → 2 Ti3PbO7 + 10 SrTiO3 + 2 TiO2 + 3 O2 (gas) + 6 Hg (gas)

In this potential, at 100, 200, 300, 450 and 600 K Sr5Ti9Hg3PbO27 is unstable, and would split into HgO, SrTiO3, Ti3PbO7 and TiO2; at 750 and 900 K it is unstable, and would split into SrTiO3, Ti3PbO7, TiO2, Hg gas and O2 gas. The products are the lowest mixture of the competing phases at each temperature, as ordered harmonic solids or ideal gases at 1 bar. There are no liquids, so a temperature at which a gas appears is rough. They form no solid solutions, which flatters a hot crystal. Nothing here says how fast it would split. HgO had over 1% of imaginary modes in a small supercell, which were counted as real, so the products' free energy is rough.

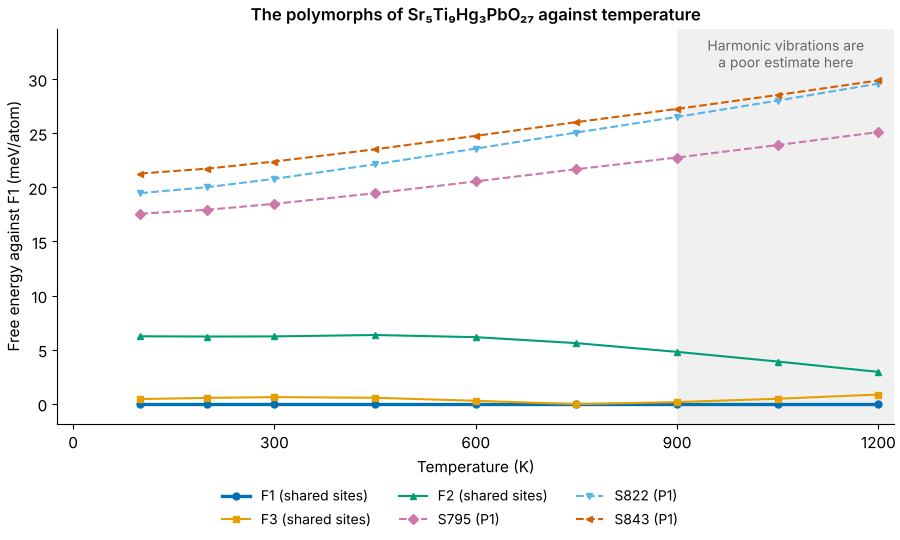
The free energies of the 6 polymorphs that come nearest to the lowest at some temperature up to 900 K, each with harmonic vibrations and any orderings of its own. The lowest is F1 from 100 to 600 K, F3 at 750 K and F1 at 900 K. The next is F3 at 300 K, 0.6 meV/atom higher, and F3 at 900 K, 0.2 meV/atom higher. Dashed lines are rough: S795, S822 and S843 have a like state's vibrations.

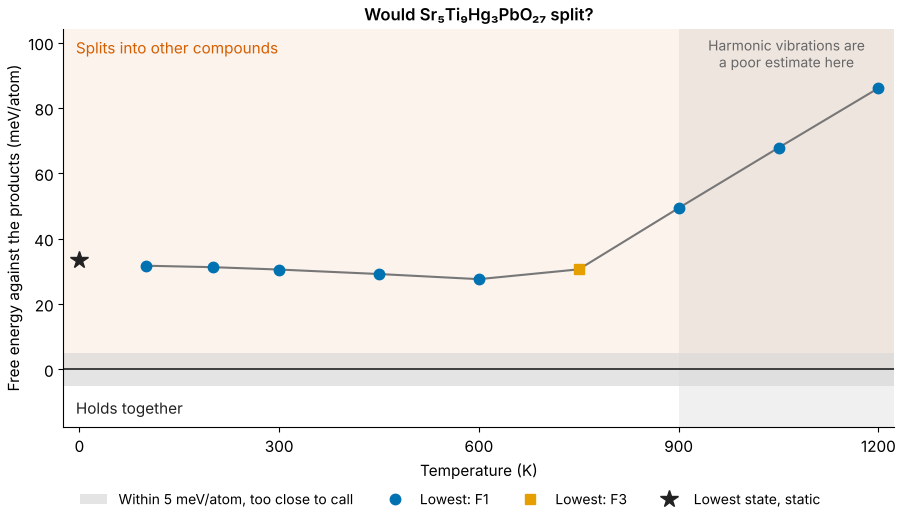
The free energy of the lowest polymorph against the lowest products at each temperature, in the learned potential with harmonic vibrations on both sides. It lies at +30.6 meV/atom at 300 K and +49.4 at 900 K. The products are HgO, SrTiO3, Ti3PbO7 and TiO2 at 300 K, and SrTiO3, Ti3PbO7, TiO2, Hg gas and O2 gas at 900 K. They form no solid solutions, and nothing is allowed to melt.
